# Molecular dynamics: survival, melting and thermal motion: Yb5Tl3F24, polymorph F1 (part 2 of 2)

Calculated in a learned interatomic potential, except where DFT or a functional is named.

The nominal charges in Yb5Tl3F24 are Yb +3, Tl +3 and F -1.

## Radial distributions

At 500 K:

| r (Å) | F–F | F–Yb | F–Tl | Yb–Yb | Yb–Tl | Tl–Tl |
| --- | --- | --- | --- | --- | --- | --- |
| 1.95 | 0 | 0.04 | 0.10 | 0 | 0 | 0 |
| 2.05 | 0 | 1.33 | 2.02 | 0 | 0 | 0 |
| 2.15 | 0 | 5.24 | 5.90 | 0 | 0 | 0 |
| 2.25 | 0.02 | 6.89 | 5.82 | 0 | 0 | 0 |
| 2.35 | 0.28 | 4.38 | 3.91 | 0 | 0 | 0 |
| 2.45 | 1.16 | 1.71 | 1.70 | 0 | 0 | 0 |
| 2.55 | 2.54 | 0.55 | 0.62 | 0 | 0 | 0 |
| 2.65 | 3.32 | 0.26 | 0.22 | 0 | 0 | 0 |
| 2.75 | 3.20 | 0.25 | 0.14 | 0 | 0 | 0 |
| 2.85 | 2.68 | 0.27 | 0.20 | 0 | 0 | 0 |
| 2.95 | 1.91 | 0.29 | 0.28 | 0 | 0 | 0 |
| 3.05 | 1.30 | 0.22 | 0.30 | 0 | 0 | 0 |
| 3.15 | 0.95 | 0.14 | 0.22 | 0 | 0 | 0 |
| 3.25 | 0.67 | 0.07 | 0.17 | 0.01 | 0 | 0 |
| 3.35 | 0.37 | 0.07 | 0.16 | 0.06 | 0.18 | 0 |
| 3.45 | 0.23 | 0.20 | 0.30 | 0.52 | 1.18 | 0 |
| 3.55 | 0.20 | 0.45 | 0.47 | 1.45 | 3.51 | 0 |
| 3.65 | 0.20 | 0.74 | 0.71 | 1.66 | 4.25 | 0 |
| 3.75 | 0.27 | 0.94 | 0.81 | 1.77 | 3.98 | 0 |
| 3.85 | 0.37 | 1.01 | 0.99 | 1.40 | 3.66 | 0 |
| 3.95 | 0.58 | 1.16 | 1.17 | 1.05 | 3.10 | 0.03 |
| 4.05 | 1.04 | 1.31 | 1.39 | 1.28 | 3.25 | 0.08 |
| 4.15 | 1.54 | 1.51 | 1.47 | 1.34 | 2.13 | 0.73 |
| 4.25 | 1.72 | 1.54 | 1.43 | 2.15 | 1.34 | 3.16 |
| 4.35 | 1.42 | 1.56 | 1.43 | 3.46 | 1.61 | 5.18 |
| 4.45 | 1.04 | 1.40 | 1.47 | 3.30 | 1.35 | 3.92 |
| 4.55 | 0.88 | 1.41 | 1.57 | 1.96 | 0.69 | 2.63 |
| 4.65 | 0.94 | 1.50 | 1.71 | 1.40 | 0.55 | 1.80 |
| 4.75 | 1.04 | 1.53 | 1.59 | 1.08 | 0.44 | 1.66 |
| 4.85 | 1.09 | 1.27 | 1.18 | 0.66 | 0.28 | 0.96 |
| 4.95 | 1.06 | 0.91 | 0.76 | 0.31 | 0.12 | 0.32 |
| 5.05 | 1.03 | 0.65 | 0.58 | 0.08 | 0.04 | 0.11 |
| 5.15 | 1.04 | 0.50 | 0.51 | 0.01 | 0.01 | 0.01 |
| 5.25 | 1.17 | 0.36 | 0.40 | 0.02 | 0.04 | 0 |
| 5.35 | 1.26 | 0.27 | 0.29 | 0.14 | 0.24 | 0 |
| 5.45 | 1.22 | 0.32 | 0.25 | 0.30 | 0.91 | 0 |
| 5.55 | 0.97 | 0.50 | 0.45 | 0.57 | 1.57 | 0 |
| 5.65 | 0.69 | 0.81 | 0.83 | 0.84 | 1.94 | 0.01 |
| 5.75 | 0.55 | 1.19 | 1.31 | 0.70 | 1.56 | 0.08 |
| 5.85 | 0.59 | 1.64 | 1.72 | 0.80 | 1.08 | 0.48 |
| 5.95 | 0.74 | 1.83 | 1.84 | 1.03 | 0.75 | 1.27 |

At 700 K:

| r (Å) | F–F | F–Yb | F–Tl | Yb–Yb | Yb–Tl | Tl–Tl |
| --- | --- | --- | --- | --- | --- | --- |
| 1.95 | 0 | 0.13 | 0.22 | 0 | 0 | 0 |
| 2.05 | 0 | 1.80 | 2.38 | 0 | 0 | 0 |
| 2.15 | 0 | 5.16 | 5.54 | 0 | 0 | 0 |
| 2.25 | 0.06 | 5.97 | 5.26 | 0 | 0 | 0 |
| 2.35 | 0.40 | 4.17 | 3.65 | 0 | 0 | 0 |
| 2.45 | 1.25 | 2.02 | 1.95 | 0 | 0 | 0 |
| 2.55 | 2.35 | 0.81 | 0.88 | 0 | 0 | 0 |
| 2.65 | 3.01 | 0.37 | 0.40 | 0 | 0 | 0 |
| 2.75 | 3.07 | 0.26 | 0.22 | 0 | 0 | 0 |
| 2.85 | 2.59 | 0.24 | 0.18 | 0 | 0 | 0 |
| 2.95 | 2.02 | 0.25 | 0.21 | 0 | 0 | 0 |
| 3.05 | 1.47 | 0.23 | 0.26 | 0 | 0 | 0 |
| 3.15 | 1.01 | 0.16 | 0.25 | 0 | 0 | 0 |
| 3.25 | 0.70 | 0.13 | 0.21 | 0.01 | 0.01 | 0 |
| 3.35 | 0.46 | 0.15 | 0.24 | 0.10 | 0.16 | 0 |
| 3.45 | 0.29 | 0.24 | 0.29 | 0.45 | 1.30 | 0 |
| 3.55 | 0.22 | 0.42 | 0.45 | 1.15 | 2.89 | 0 |
| 3.65 | 0.23 | 0.64 | 0.60 | 1.88 | 4.29 | 0 |
| 3.75 | 0.28 | 0.86 | 0.82 | 1.65 | 4.13 | 0 |
| 3.85 | 0.40 | 1.02 | 1.02 | 1.40 | 3.61 | 0.02 |
| 3.95 | 0.62 | 1.19 | 1.22 | 1.22 | 3.33 | 0.01 |
| 4.05 | 1.02 | 1.38 | 1.36 | 1.37 | 3.17 | 0.18 |
| 4.15 | 1.35 | 1.46 | 1.44 | 1.37 | 2.23 | 1.08 |
| 4.25 | 1.52 | 1.50 | 1.37 | 2.01 | 1.58 | 2.48 |
| 4.35 | 1.37 | 1.44 | 1.40 | 2.97 | 1.27 | 4.20 |
| 4.45 | 1.13 | 1.43 | 1.44 | 3.00 | 1.21 | 4.12 |
| 4.55 | 0.97 | 1.41 | 1.54 | 2.19 | 0.94 | 2.81 |
| 4.65 | 0.97 | 1.47 | 1.60 | 1.57 | 0.61 | 1.94 |
| 4.75 | 1.04 | 1.46 | 1.55 | 1.14 | 0.48 | 1.52 |
| 4.85 | 1.08 | 1.35 | 1.27 | 0.77 | 0.31 | 1.11 |
| 4.95 | 1.10 | 1.01 | 0.96 | 0.47 | 0.18 | 0.67 |
| 5.05 | 1.07 | 0.78 | 0.74 | 0.19 | 0.10 | 0.33 |
| 5.15 | 1.06 | 0.55 | 0.54 | 0.10 | 0.04 | 0.10 |
| 5.25 | 1.13 | 0.39 | 0.40 | 0.04 | 0.08 | 0.02 |
| 5.35 | 1.18 | 0.30 | 0.30 | 0.13 | 0.34 | 0 |
| 5.45 | 1.15 | 0.33 | 0.28 | 0.27 | 0.85 | 0 |
| 5.55 | 0.99 | 0.47 | 0.42 | 0.56 | 1.25 | 0.01 |
| 5.65 | 0.78 | 0.77 | 0.77 | 0.74 | 1.68 | 0.01 |
| 5.75 | 0.67 | 1.14 | 1.23 | 0.72 | 1.47 | 0.21 |
| 5.85 | 0.65 | 1.45 | 1.54 | 0.78 | 1.22 | 0.58 |
| 5.95 | 0.73 | 1.66 | 1.68 | 1.24 | 1.01 | 1.18 |

At 925 K:

| r (Å) | F–F | F–Yb | F–Tl | Yb–Yb | Yb–Tl | Tl–Tl |
| --- | --- | --- | --- | --- | --- | --- |
| 1.85 | 0 | 0.01 | 0.01 | 0 | 0 | 0 |
| 1.95 | 0 | 0.34 | 0.41 | 0 | 0 | 0 |
| 2.05 | 0 | 2.34 | 2.69 | 0 | 0 | 0 |
| 2.15 | 0.01 | 5.02 | 5.12 | 0 | 0 | 0 |
| 2.25 | 0.10 | 5.39 | 4.71 | 0 | 0 | 0 |
| 2.35 | 0.52 | 3.82 | 3.30 | 0 | 0 | 0 |
| 2.45 | 1.27 | 2.10 | 2.06 | 0 | 0 | 0 |
| 2.55 | 2.15 | 0.99 | 1.08 | 0 | 0 | 0 |
| 2.65 | 2.79 | 0.53 | 0.64 | 0 | 0 | 0 |
| 2.75 | 2.82 | 0.31 | 0.42 | 0 | 0 | 0 |
| 2.85 | 2.56 | 0.24 | 0.25 | 0 | 0 | 0 |
| 2.95 | 2.09 | 0.21 | 0.21 | 0 | 0 | 0 |
| 3.05 | 1.57 | 0.20 | 0.21 | 0 | 0 | 0 |
| 3.15 | 1.14 | 0.19 | 0.23 | 0 | 0 | 0 |
| 3.25 | 0.79 | 0.18 | 0.26 | 0.01 | 0.03 | 0 |
| 3.35 | 0.54 | 0.21 | 0.26 | 0.11 | 0.24 | 0 |
| 3.45 | 0.36 | 0.27 | 0.30 | 0.44 | 1.07 | 0 |
| 3.55 | 0.27 | 0.42 | 0.46 | 1.04 | 2.50 | 0 |
| 3.65 | 0.26 | 0.61 | 0.64 | 1.78 | 3.90 | 0 |
| 3.75 | 0.33 | 0.79 | 0.78 | 1.53 | 4.04 | 0 |
| 3.85 | 0.44 | 0.97 | 1.02 | 1.50 | 3.76 | 0.01 |
| 3.95 | 0.66 | 1.16 | 1.18 | 1.40 | 3.51 | 0.01 |
| 4.05 | 0.95 | 1.36 | 1.33 | 1.22 | 3.20 | 0.30 |
| 4.15 | 1.23 | 1.44 | 1.37 | 1.50 | 2.57 | 0.87 |
| 4.25 | 1.31 | 1.46 | 1.37 | 2.09 | 1.72 | 2.28 |
| 4.35 | 1.25 | 1.46 | 1.42 | 2.52 | 1.34 | 3.27 |
| 4.45 | 1.13 | 1.39 | 1.40 | 2.64 | 1.16 | 3.57 |
| 4.55 | 1.03 | 1.37 | 1.45 | 2.18 | 0.87 | 3.01 |
| 4.65 | 1.02 | 1.41 | 1.46 | 1.72 | 0.69 | 2.22 |
| 4.75 | 1.07 | 1.45 | 1.47 | 1.31 | 0.54 | 1.97 |
| 4.85 | 1.11 | 1.35 | 1.38 | 0.93 | 0.32 | 1.50 |
| 4.95 | 1.12 | 1.17 | 1.16 | 0.66 | 0.23 | 0.82 |
| 5.05 | 1.10 | 0.88 | 0.87 | 0.36 | 0.17 | 0.49 |
| 5.15 | 1.10 | 0.65 | 0.64 | 0.16 | 0.14 | 0.19 |
| 5.25 | 1.12 | 0.47 | 0.47 | 0.13 | 0.18 | 0.10 |
| 5.35 | 1.14 | 0.36 | 0.32 | 0.16 | 0.39 | 0.02 |
| 5.45 | 1.10 | 0.33 | 0.30 | 0.28 | 0.79 | 0.01 |
| 5.55 | 0.97 | 0.44 | 0.42 | 0.47 | 1.10 | 0.03 |
| 5.65 | 0.86 | 0.70 | 0.69 | 0.62 | 1.35 | 0.10 |
| 5.75 | 0.76 | 1.02 | 1.03 | 0.71 | 1.27 | 0.26 |
| 5.85 | 0.71 | 1.30 | 1.35 | 0.91 | 1.26 | 0.55 |
| 5.95 | 0.74 | 1.50 | 1.54 | 1.15 | 1.14 | 1.14 |

At 1125 K:

| r (Å) | F–F | F–Yb | F–Tl | Yb–Yb | Yb–Tl | Tl–Tl |
| --- | --- | --- | --- | --- | --- | --- |
| 1.85 | 0 | 0.02 | 0.04 | 0 | 0 | 0 |
| 1.95 | 0 | 0.47 | 0.66 | 0 | 0 | 0 |
| 2.05 | 0 | 2.50 | 2.81 | 0 | 0 | 0 |
| 2.15 | 0.03 | 4.87 | 4.86 | 0 | 0 | 0 |
| 2.25 | 0.16 | 4.95 | 4.26 | 0 | 0 | 0 |
| 2.35 | 0.62 | 3.66 | 3.21 | 0 | 0 | 0 |
| 2.45 | 1.34 | 2.17 | 2.00 | 0 | 0 | 0 |
| 2.55 | 2.10 | 1.15 | 1.24 | 0 | 0 | 0 |
| 2.65 | 2.56 | 0.66 | 0.77 | 0 | 0 | 0 |
| 2.75 | 2.58 | 0.39 | 0.53 | 0 | 0 | 0 |
| 2.85 | 2.48 | 0.26 | 0.35 | 0 | 0 | 0 |
| 2.95 | 2.07 | 0.24 | 0.23 | 0 | 0 | 0 |
| 3.05 | 1.61 | 0.22 | 0.23 | 0 | 0 | 0 |
| 3.15 | 1.21 | 0.21 | 0.23 | 0 | 0 | 0 |
| 3.25 | 0.88 | 0.21 | 0.25 | 0.01 | 0.04 | 0 |
| 3.35 | 0.62 | 0.21 | 0.28 | 0.13 | 0.31 | 0 |
| 3.45 | 0.43 | 0.31 | 0.37 | 0.47 | 1.12 | 0 |
| 3.55 | 0.34 | 0.40 | 0.43 | 0.98 | 2.15 | 0 |
| 3.65 | 0.32 | 0.56 | 0.62 | 1.56 | 3.45 | 0 |
| 3.75 | 0.34 | 0.77 | 0.76 | 1.57 | 3.90 | 0 |
| 3.85 | 0.48 | 0.95 | 1.00 | 1.51 | 3.88 | 0 |
| 3.95 | 0.66 | 1.16 | 1.12 | 1.30 | 3.55 | 0.07 |
| 4.05 | 0.90 | 1.33 | 1.30 | 1.47 | 3.33 | 0.36 |
| 4.15 | 1.12 | 1.45 | 1.40 | 1.60 | 2.77 | 1.14 |
| 4.25 | 1.22 | 1.41 | 1.42 | 2.07 | 1.86 | 2.10 |
| 4.35 | 1.21 | 1.39 | 1.37 | 2.33 | 1.31 | 3.05 |
| 4.45 | 1.14 | 1.38 | 1.36 | 2.32 | 1.24 | 3.13 |
| 4.55 | 1.07 | 1.41 | 1.36 | 2.25 | 0.87 | 3.02 |
| 4.65 | 1.06 | 1.39 | 1.47 | 1.69 | 0.69 | 2.34 |
| 4.75 | 1.05 | 1.41 | 1.43 | 1.32 | 0.60 | 1.89 |
| 4.85 | 1.09 | 1.33 | 1.38 | 1.03 | 0.41 | 1.20 |
| 4.95 | 1.10 | 1.19 | 1.16 | 0.75 | 0.31 | 0.98 |
| 5.05 | 1.14 | 0.94 | 0.94 | 0.46 | 0.21 | 0.68 |
| 5.15 | 1.14 | 0.73 | 0.69 | 0.31 | 0.19 | 0.41 |
| 5.25 | 1.10 | 0.52 | 0.55 | 0.21 | 0.25 | 0.22 |
| 5.35 | 1.10 | 0.41 | 0.41 | 0.19 | 0.46 | 0.10 |
| 5.45 | 1.07 | 0.38 | 0.37 | 0.30 | 0.75 | 0.04 |
| 5.55 | 0.98 | 0.49 | 0.46 | 0.39 | 1.02 | 0.05 |
| 5.65 | 0.90 | 0.68 | 0.67 | 0.56 | 1.13 | 0.15 |
| 5.75 | 0.83 | 0.93 | 0.97 | 0.69 | 1.20 | 0.32 |
| 5.85 | 0.77 | 1.20 | 1.24 | 0.91 | 1.25 | 0.58 |
| 5.95 | 0.78 | 1.39 | 1.40 | 1.12 | 1.12 | 1.13 |

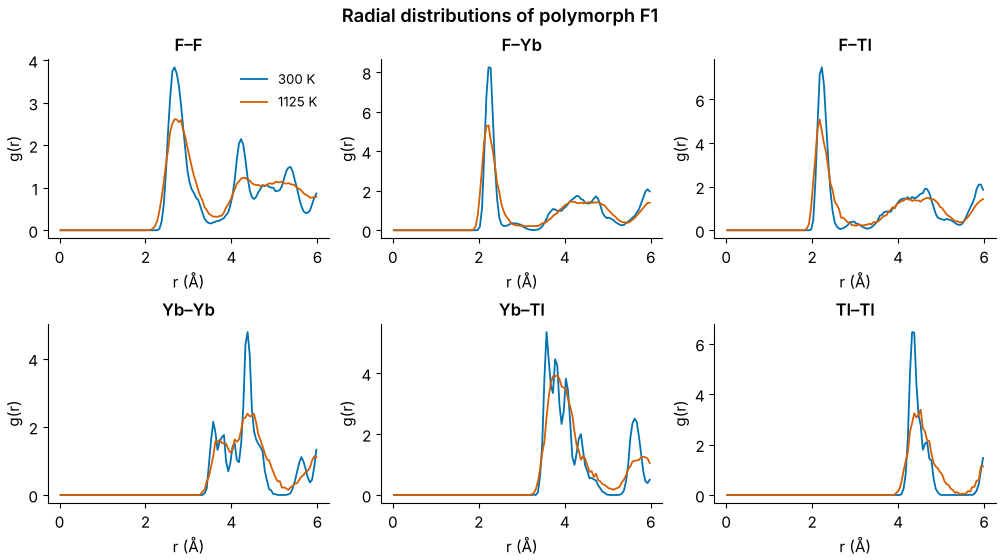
The radial distribution of each pair of elements in polymorph F1, at 300 and 1125 K.

The number of neighbours is the integral of 4πr²ρ g(r) out to the minimum after the first peak, on the finer steps. A peak under 0.8 doesn't count, and a pair is left out unless g(r), smoothed, then falls to under 1 and under 0.6 of the peak within the range gathered.

| T (K) | Pair | Peak (Å) | Height | Minimum (Å) | Of the second round the first | Of the first round the second |
| --- | --- | --- | --- | --- | --- | --- |
| 300 | F–F | 2.68 | 3.8 | 3.55 | 11.52 | 11.52 |
| 500 | F–F | 2.68 | 3.4 | 3.60 | 11.61 | 11.61 |
| 700 | F–F | 2.73 | 3.1 | 3.60 | 11.59 | 11.59 |
| 925 | F–F | 2.68 | 2.9 | 3.65 | 11.66 | 11.66 |
| 1125 | F–F | 2.68 | 2.6 | 3.70 | 11.79 | 11.79 |
| 300 | F–Yb | 2.23 | 8.2 | 3.30 | 1.87 | 9.00 |
| 500 | F–Yb | 2.23 | 7.2 | 3.30 | 1.87 | 8.98 |
| 700 | F–Yb | 2.23 | 6.3 | 3.30 | 1.86 | 8.94 |
| 925 | F–Yb | 2.18 | 5.6 | 3.20 | 1.81 | 8.70 |
| 1125 | F–Yb | 2.23 | 5.3 | 3.20 | 1.81 | 8.66 |
| 300 | F–Tl | 2.23 | 7.5 | 2.70 | 1.00 | 8.03 |
| 500 | F–Tl | 2.18 | 6.5 | 2.80 | 1.01 | 8.09 |
| 700 | F–Tl | 2.18 | 5.9 | 2.90 | 1.02 | 8.19 |
| 925 | F–Tl | 2.18 | 5.4 | 3.05 | 1.04 | 8.33 |
| 1125 | F–Tl | 2.18 | 5.1 | 3.05 | 1.04 | 8.29 |
| 300 | Yb–Tl | 3.58 | 5.4 | 5.15 | 4.80 | 8.00 |
| 500 | Yb–Tl | 3.68 | 4.3 | 5.20 | 4.80 | 8.00 |
| 700 | Yb–Tl | 3.68 | 4.3 | 5.20 | 4.80 | 8.01 |
| 925 | Yb–Tl | 3.73 | 4.2 | 5.15 | 4.78 | 7.96 |
| 1125 | Yb–Tl | 3.83 | 3.9 | 5.15 | 4.78 | 7.97 |
| 300 | Tl–Tl | 4.33 | 6.5 | 5.15 | 4.00 | 4.00 |
| 500 | Tl–Tl | 4.38 | 5.4 | 5.35 | 4.00 | 4.00 |
| 700 | Tl–Tl | 4.42 | 4.7 | 5.40 | 4.00 | 4.00 |
| 925 | Tl–Tl | 4.42 | 3.8 | 5.45 | 4.00 | 4.00 |
| 1125 | Tl–Tl | 4.53 | 3.4 | 5.50 | 4.00 | 4.00 |

## Vibrational spectra

Each element's spectrum is the power of the Fourier transform of its velocities, in overlapping windows of 4 ps, with the frequencies corrected for the time step. For comparison the 768 harmonic modes of the same box were found at 0 K by finite displacements, up to 16.5 THz, and none is imaginary beyond 0.3i THz. The difference between the two is from expansion and anharmonic motion.

The spectrum of F in 1/THz, smoothed by a Gaussian of σ = 0.15 THz, up to 18.9 THz and without the empty rows:

| THz | Harmonic | 300 K | 500 K | 700 K | 925 K | 1125 K |
| --- | --- | --- | --- | --- | --- | --- |
| 0.12 | 0.002 | 0.000 | 0.000 | 0.000 | 0.000 | 0.000 |
| 0.62 | 0.000 | 0.000 | 0.000 | 0.001 | 0.001 | 0.002 |
| 0.88 | 0.001 | 0.003 | 0.003 | 0.003 | 0.004 | 0.005 |
| 1.12 | 0.006 | 0.006 | 0.005 | 0.006 | 0.006 | 0.008 |
| 1.38 | 0.004 | 0.006 | 0.006 | 0.007 | 0.009 | 0.010 |
| 1.62 | 0.006 | 0.009 | 0.010 | 0.011 | 0.012 | 0.012 |
| 1.88 | 0.013 | 0.013 | 0.012 | 0.012 | 0.013 | 0.014 |
| 2.12 | 0.012 | 0.013 | 0.012 | 0.013 | 0.015 | 0.016 |
| 2.38 | 0.010 | 0.015 | 0.015 | 0.017 | 0.021 | 0.022 |
| 2.62 | 0.017 | 0.018 | 0.020 | 0.023 | 0.026 | 0.029 |
| 2.88 | 0.018 | 0.023 | 0.024 | 0.027 | 0.029 | 0.035 |
| 3.12 | 0.025 | 0.027 | 0.028 | 0.031 | 0.035 | 0.042 |
| 3.38 | 0.026 | 0.032 | 0.034 | 0.039 | 0.044 | 0.053 |
| 3.62 | 0.033 | 0.039 | 0.045 | 0.050 | 0.054 | 0.060 |
| 3.88 | 0.049 | 0.050 | 0.056 | 0.060 | 0.060 | 0.064 |
| 4.12 | 0.055 | 0.054 | 0.058 | 0.065 | 0.062 | 0.068 |
| 4.38 | 0.045 | 0.054 | 0.058 | 0.066 | 0.067 | 0.073 |
| 4.62 | 0.050 | 0.058 | 0.063 | 0.068 | 0.077 | 0.079 |
| 4.88 | 0.064 | 0.062 | 0.068 | 0.075 | 0.086 | 0.088 |
| 5.12 | 0.072 | 0.065 | 0.072 | 0.084 | 0.090 | 0.096 |
| 5.38 | 0.050 | 0.076 | 0.081 | 0.092 | 0.097 | 0.106 |
| 5.62 | 0.080 | 0.095 | 0.095 | 0.105 | 0.110 | 0.114 |
| 5.88 | 0.107 | 0.119 | 0.115 | 0.119 | 0.119 | 0.117 |
| 6.12 | 0.120 | 0.140 | 0.126 | 0.122 | 0.117 | 0.114 |
| 6.38 | 0.143 | 0.130 | 0.120 | 0.115 | 0.108 | 0.109 |
| 6.62 | 0.117 | 0.107 | 0.110 | 0.109 | 0.102 | 0.105 |
| 6.88 | 0.095 | 0.097 | 0.103 | 0.104 | 0.101 | 0.102 |
| 7.12 | 0.100 | 0.100 | 0.102 | 0.104 | 0.102 | 0.099 |
| 7.38 | 0.102 | 0.102 | 0.101 | 0.104 | 0.103 | 0.095 |
| 7.62 | 0.086 | 0.102 | 0.106 | 0.100 | 0.098 | 0.091 |
| 7.88 | 0.087 | 0.102 | 0.112 | 0.099 | 0.093 | 0.089 |
| 8.12 | 0.117 | 0.104 | 0.106 | 0.096 | 0.092 | 0.086 |
| 8.38 | 0.128 | 0.107 | 0.095 | 0.091 | 0.089 | 0.083 |
| 8.62 | 0.104 | 0.107 | 0.090 | 0.087 | 0.085 | 0.084 |
| 8.88 | 0.115 | 0.099 | 0.085 | 0.084 | 0.084 | 0.086 |
| 9.12 | 0.104 | 0.086 | 0.079 | 0.085 | 0.086 | 0.090 |
| 9.38 | 0.081 | 0.077 | 0.083 | 0.092 | 0.091 | 0.094 |
| 9.62 | 0.052 | 0.085 | 0.100 | 0.101 | 0.095 | 0.094 |
| 9.88 | 0.078 | 0.100 | 0.110 | 0.100 | 0.091 | 0.089 |
| 10.12 | 0.132 | 0.101 | 0.102 | 0.092 | 0.085 | 0.085 |
| 10.38 | 0.125 | 0.088 | 0.087 | 0.085 | 0.083 | 0.081 |
| 10.62 | 0.076 | 0.076 | 0.079 | 0.083 | 0.083 | 0.078 |
| 10.88 | 0.048 | 0.081 | 0.083 | 0.086 | 0.085 | 0.076 |
| 11.12 | 0.090 | 0.094 | 0.090 | 0.086 | 0.084 | 0.073 |
| 11.38 | 0.118 | 0.098 | 0.089 | 0.079 | 0.078 | 0.070 |
| 11.62 | 0.110 | 0.093 | 0.082 | 0.072 | 0.071 | 0.064 |
| 11.88 | 0.112 | 0.083 | 0.074 | 0.066 | 0.065 | 0.059 |
| 12.12 | 0.073 | 0.071 | 0.067 | 0.061 | 0.060 | 0.055 |
| 12.38 | 0.079 | 0.062 | 0.061 | 0.055 | 0.053 | 0.051 |
| 12.62 | 0.072 | 0.054 | 0.054 | 0.047 | 0.047 | 0.047 |
| 12.88 | 0.041 | 0.047 | 0.047 | 0.042 | 0.044 | 0.043 |
| 13.12 | 0.042 | 0.043 | 0.041 | 0.040 | 0.041 | 0.039 |
| 13.38 | 0.056 | 0.039 | 0.036 | 0.038 | 0.039 | 0.036 |
| 13.62 | 0.026 | 0.033 | 0.034 | 0.037 | 0.037 | 0.035 |
| 13.88 | 0.012 | 0.029 | 0.034 | 0.036 | 0.035 | 0.034 |
| 14.12 | 0.025 | 0.032 | 0.036 | 0.035 | 0.034 | 0.033 |
| 14.38 | 0.040 | 0.036 | 0.036 | 0.033 | 0.034 | 0.033 |
| 14.62 | 0.038 | 0.039 | 0.036 | 0.033 | 0.033 | 0.034 |
| 14.88 | 0.061 | 0.039 | 0.036 | 0.033 | 0.033 | 0.033 |
| 15.12 | 0.034 | 0.037 | 0.036 | 0.033 | 0.032 | 0.032 |
| 15.38 | 0.024 | 0.035 | 0.035 | 0.032 | 0.030 | 0.030 |
| 15.62 | 0.036 | 0.037 | 0.034 | 0.031 | 0.029 | 0.028 |
| 15.88 | 0.059 | 0.038 | 0.033 | 0.030 | 0.027 | 0.026 |
| 16.12 | 0.060 | 0.035 | 0.030 | 0.027 | 0.023 | 0.024 |
| 16.38 | 0.030 | 0.027 | 0.023 | 0.023 | 0.020 | 0.021 |
| 16.62 | 0.004 | 0.017 | 0.016 | 0.018 | 0.018 | 0.018 |
| 16.88 | 0.000 | 0.010 | 0.012 | 0.014 | 0.015 | 0.015 |
| 17.12 | 0.000 | 0.006 | 0.009 | 0.011 | 0.012 | 0.013 |
| 17.38 | 0.000 | 0.005 | 0.007 | 0.009 | 0.011 | 0.011 |
| 17.62 | 0.000 | 0.004 | 0.005 | 0.007 | 0.009 | 0.009 |
| 17.88 | 0.000 | 0.003 | 0.005 | 0.006 | 0.007 | 0.008 |
| 18.12 | 0.000 | 0.002 | 0.004 | 0.005 | 0.006 | 0.007 |
| 18.38 | 0.000 | 0.002 | 0.003 | 0.004 | 0.005 | 0.006 |
| 18.62 | 0.000 | 0.002 | 0.003 | 0.004 | 0.005 | 0.006 |
| 18.88 | 0.000 | 0.002 | 0.003 | 0.003 | 0.004 | 0.005 |

The spectrum of Yb in 1/THz, smoothed by a Gaussian of σ = 0.15 THz, up to 18.9 THz and without the empty rows:

| THz | Harmonic | 300 K | 500 K | 700 K | 925 K | 1125 K |
| --- | --- | --- | --- | --- | --- | --- |
| 0.12 | 0.022 | 0.000 | 0.000 | 0.000 | 0.000 | 0.001 |
| 0.38 | 0.001 | 0.000 | 0.001 | 0.001 | 0.002 | 0.003 |
| 0.62 | 0.000 | 0.004 | 0.006 | 0.009 | 0.012 | 0.018 |
| 0.88 | 0.011 | 0.037 | 0.036 | 0.046 | 0.046 | 0.059 |
| 1.12 | 0.082 | 0.078 | 0.069 | 0.080 | 0.082 | 0.104 |
| 1.38 | 0.059 | 0.092 | 0.093 | 0.108 | 0.127 | 0.153 |
| 1.62 | 0.108 | 0.139 | 0.150 | 0.166 | 0.193 | 0.198 |
| 1.88 | 0.190 | 0.214 | 0.193 | 0.200 | 0.218 | 0.209 |
| 2.12 | 0.208 | 0.234 | 0.189 | 0.203 | 0.219 | 0.211 |
| 2.38 | 0.155 | 0.233 | 0.216 | 0.232 | 0.243 | 0.236 |
| 2.62 | 0.248 | 0.256 | 0.264 | 0.266 | 0.262 | 0.266 |
| 2.88 | 0.273 | 0.278 | 0.282 | 0.272 | 0.252 | 0.268 |
| 3.12 | 0.283 | 0.272 | 0.266 | 0.250 | 0.239 | 0.250 |
| 3.38 | 0.248 | 0.239 | 0.231 | 0.223 | 0.235 | 0.228 |
| 3.62 | 0.233 | 0.198 | 0.208 | 0.216 | 0.218 | 0.203 |
| 3.88 | 0.159 | 0.170 | 0.201 | 0.209 | 0.189 | 0.181 |
| 4.12 | 0.146 | 0.176 | 0.199 | 0.192 | 0.164 | 0.157 |
| 4.38 | 0.192 | 0.179 | 0.183 | 0.156 | 0.141 | 0.130 |
| 4.62 | 0.212 | 0.148 | 0.146 | 0.118 | 0.118 | 0.111 |
| 4.88 | 0.162 | 0.105 | 0.105 | 0.096 | 0.097 | 0.100 |
| 5.12 | 0.097 | 0.077 | 0.083 | 0.089 | 0.086 | 0.087 |
| 5.38 | 0.054 | 0.074 | 0.079 | 0.086 | 0.083 | 0.078 |
| 5.62 | 0.077 | 0.077 | 0.079 | 0.079 | 0.079 | 0.074 |
| 5.88 | 0.083 | 0.077 | 0.078 | 0.073 | 0.072 | 0.069 |
| 6.12 | 0.066 | 0.080 | 0.072 | 0.067 | 0.062 | 0.059 |
| 6.38 | 0.086 | 0.069 | 0.061 | 0.057 | 0.052 | 0.049 |
| 6.62 | 0.065 | 0.048 | 0.049 | 0.049 | 0.043 | 0.044 |
| 6.88 | 0.039 | 0.037 | 0.040 | 0.040 | 0.037 | 0.039 |
| 7.12 | 0.032 | 0.034 | 0.035 | 0.033 | 0.033 | 0.032 |
| 7.38 | 0.032 | 0.032 | 0.031 | 0.029 | 0.031 | 0.027 |
| 7.62 | 0.028 | 0.028 | 0.028 | 0.026 | 0.027 | 0.024 |
| 7.88 | 0.024 | 0.025 | 0.026 | 0.024 | 0.023 | 0.022 |
| 8.12 | 0.028 | 0.023 | 0.023 | 0.022 | 0.020 | 0.020 |
| 8.38 | 0.027 | 0.022 | 0.020 | 0.019 | 0.019 | 0.018 |
| 8.62 | 0.022 | 0.020 | 0.018 | 0.018 | 0.018 | 0.017 |
| 8.88 | 0.022 | 0.017 | 0.016 | 0.016 | 0.017 | 0.017 |
| 9.12 | 0.018 | 0.014 | 0.014 | 0.016 | 0.018 | 0.018 |
| 9.38 | 0.012 | 0.012 | 0.014 | 0.018 | 0.018 | 0.018 |
| 9.62 | 0.007 | 0.013 | 0.017 | 0.020 | 0.018 | 0.017 |
| 9.88 | 0.011 | 0.016 | 0.020 | 0.019 | 0.016 | 0.016 |
| 10.12 | 0.022 | 0.017 | 0.018 | 0.015 | 0.014 | 0.014 |
| 10.38 | 0.022 | 0.014 | 0.014 | 0.012 | 0.012 | 0.012 |
| 10.62 | 0.012 | 0.011 | 0.011 | 0.010 | 0.011 | 0.010 |
| 10.88 | 0.006 | 0.009 | 0.010 | 0.009 | 0.010 | 0.009 |
| 11.12 | 0.010 | 0.009 | 0.009 | 0.008 | 0.009 | 0.008 |
| 11.38 | 0.011 | 0.008 | 0.007 | 0.007 | 0.008 | 0.007 |
| 11.62 | 0.008 | 0.006 | 0.006 | 0.006 | 0.007 | 0.006 |
| 11.88 | 0.006 | 0.005 | 0.005 | 0.006 | 0.006 | 0.006 |
| 12.12 | 0.003 | 0.004 | 0.005 | 0.005 | 0.006 | 0.005 |
| 12.38 | 0.004 | 0.004 | 0.004 | 0.005 | 0.005 | 0.005 |
| 12.62 | 0.005 | 0.004 | 0.004 | 0.004 | 0.005 | 0.005 |
| 12.88 | 0.003 | 0.003 | 0.004 | 0.004 | 0.004 | 0.005 |
| 13.12 | 0.003 | 0.003 | 0.003 | 0.004 | 0.004 | 0.004 |
| 13.38 | 0.004 | 0.003 | 0.003 | 0.004 | 0.004 | 0.004 |
| 13.62 | 0.002 | 0.003 | 0.003 | 0.003 | 0.004 | 0.004 |
| 13.88 | 0.001 | 0.003 | 0.003 | 0.003 | 0.003 | 0.004 |
| 14.12 | 0.002 | 0.003 | 0.003 | 0.003 | 0.003 | 0.003 |
| 14.38 | 0.004 | 0.003 | 0.003 | 0.003 | 0.003 | 0.003 |
| 14.62 | 0.003 | 0.003 | 0.003 | 0.003 | 0.003 | 0.003 |
| 14.88 | 0.004 | 0.003 | 0.003 | 0.003 | 0.003 | 0.004 |
| 15.12 | 0.002 | 0.003 | 0.003 | 0.003 | 0.003 | 0.003 |
| 15.38 | 0.002 | 0.003 | 0.003 | 0.003 | 0.003 | 0.003 |
| 15.62 | 0.003 | 0.003 | 0.003 | 0.003 | 0.003 | 0.003 |
| 15.88 | 0.005 | 0.004 | 0.003 | 0.003 | 0.003 | 0.003 |
| 16.12 | 0.005 | 0.003 | 0.003 | 0.003 | 0.003 | 0.003 |
| 16.38 | 0.003 | 0.002 | 0.002 | 0.002 | 0.002 | 0.002 |
| 16.62 | 0.000 | 0.002 | 0.002 | 0.002 | 0.002 | 0.002 |
| 16.88 | 0.000 | 0.001 | 0.001 | 0.002 | 0.002 | 0.002 |
| 17.12 | 0.000 | 0.001 | 0.001 | 0.001 | 0.002 | 0.002 |
| 17.38 | 0.000 | 0.001 | 0.001 | 0.001 | 0.001 | 0.001 |
| 17.62 | 0.000 | 0.000 | 0.001 | 0.001 | 0.001 | 0.001 |
| 17.88 | 0.000 | 0.000 | 0.001 | 0.001 | 0.001 | 0.001 |
| 18.12 | 0.000 | 0.000 | 0.001 | 0.001 | 0.001 | 0.001 |
| 18.38 | 0.000 | 0.000 | 0.000 | 0.001 | 0.001 | 0.001 |
| 18.62 | 0.000 | 0.000 | 0.000 | 0.001 | 0.001 | 0.001 |
| 18.88 | 0.000 | 0.000 | 0.000 | 0.000 | 0.001 | 0.001 |

The spectrum of Tl in 1/THz, smoothed by a Gaussian of σ = 0.15 THz, up to 18.9 THz and without the empty rows:

| THz | Harmonic | 300 K | 500 K | 700 K | 925 K | 1125 K |
| --- | --- | --- | --- | --- | --- | --- |
| 0.12 | 0.026 | 0.000 | 0.000 | 0.000 | 0.001 | 0.001 |
| 0.38 | 0.002 | 0.000 | 0.001 | 0.002 | 0.003 | 0.004 |
| 0.62 | 0.000 | 0.005 | 0.007 | 0.011 | 0.015 | 0.024 |
| 0.88 | 0.013 | 0.043 | 0.044 | 0.051 | 0.058 | 0.081 |
| 1.12 | 0.089 | 0.088 | 0.085 | 0.092 | 0.106 | 0.147 |
| 1.38 | 0.058 | 0.102 | 0.117 | 0.136 | 0.174 | 0.216 |
| 1.62 | 0.108 | 0.166 | 0.199 | 0.221 | 0.270 | 0.272 |
| 1.88 | 0.243 | 0.262 | 0.259 | 0.270 | 0.306 | 0.293 |
| 2.12 | 0.248 | 0.292 | 0.269 | 0.295 | 0.316 | 0.307 |
| 2.38 | 0.235 | 0.318 | 0.313 | 0.341 | 0.338 | 0.316 |
| 2.62 | 0.373 | 0.345 | 0.341 | 0.348 | 0.315 | 0.309 |
| 2.88 | 0.331 | 0.326 | 0.313 | 0.304 | 0.257 | 0.276 |
| 3.12 | 0.328 | 0.280 | 0.265 | 0.241 | 0.216 | 0.231 |
| 3.38 | 0.241 | 0.225 | 0.212 | 0.189 | 0.198 | 0.189 |
| 3.62 | 0.212 | 0.173 | 0.171 | 0.170 | 0.179 | 0.156 |
| 3.88 | 0.134 | 0.149 | 0.150 | 0.161 | 0.153 | 0.132 |
| 4.12 | 0.128 | 0.151 | 0.140 | 0.146 | 0.121 | 0.112 |
| 4.38 | 0.147 | 0.135 | 0.127 | 0.117 | 0.093 | 0.092 |
| 4.62 | 0.159 | 0.104 | 0.104 | 0.087 | 0.075 | 0.077 |
| 4.88 | 0.115 | 0.075 | 0.078 | 0.070 | 0.065 | 0.066 |
| 5.12 | 0.076 | 0.054 | 0.068 | 0.064 | 0.062 | 0.058 |
| 5.38 | 0.028 | 0.053 | 0.065 | 0.063 | 0.059 | 0.052 |
| 5.62 | 0.057 | 0.057 | 0.061 | 0.058 | 0.054 | 0.050 |
| 5.88 | 0.065 | 0.057 | 0.060 | 0.053 | 0.049 | 0.045 |
| 6.12 | 0.048 | 0.059 | 0.056 | 0.048 | 0.045 | 0.038 |
| 6.38 | 0.062 | 0.053 | 0.048 | 0.042 | 0.038 | 0.033 |
| 6.62 | 0.052 | 0.039 | 0.039 | 0.035 | 0.032 | 0.030 |
| 6.88 | 0.029 | 0.029 | 0.032 | 0.028 | 0.028 | 0.027 |
| 7.12 | 0.027 | 0.027 | 0.028 | 0.024 | 0.025 | 0.024 |
| 7.38 | 0.027 | 0.024 | 0.024 | 0.021 | 0.023 | 0.021 |
| 7.62 | 0.020 | 0.021 | 0.023 | 0.019 | 0.021 | 0.019 |
| 7.88 | 0.017 | 0.020 | 0.022 | 0.019 | 0.019 | 0.017 |
| 8.12 | 0.023 | 0.019 | 0.020 | 0.018 | 0.017 | 0.015 |
| 8.38 | 0.025 | 0.018 | 0.017 | 0.016 | 0.015 | 0.014 |
| 8.62 | 0.022 | 0.016 | 0.014 | 0.014 | 0.014 | 0.014 |
| 8.88 | 0.018 | 0.013 | 0.012 | 0.012 | 0.012 | 0.013 |
| 9.12 | 0.012 | 0.010 | 0.010 | 0.012 | 0.012 | 0.013 |
| 9.38 | 0.008 | 0.009 | 0.010 | 0.013 | 0.013 | 0.013 |
| 9.62 | 0.005 | 0.010 | 0.012 | 0.013 | 0.013 | 0.012 |
| 9.88 | 0.007 | 0.011 | 0.013 | 0.012 | 0.012 | 0.011 |
| 10.12 | 0.015 | 0.011 | 0.012 | 0.010 | 0.010 | 0.009 |
| 10.38 | 0.013 | 0.009 | 0.010 | 0.009 | 0.009 | 0.009 |
| 10.62 | 0.007 | 0.007 | 0.008 | 0.008 | 0.009 | 0.008 |
| 10.88 | 0.004 | 0.007 | 0.007 | 0.008 | 0.008 | 0.008 |
| 11.12 | 0.008 | 0.007 | 0.008 | 0.007 | 0.007 | 0.007 |
| 11.38 | 0.009 | 0.008 | 0.007 | 0.006 | 0.007 | 0.007 |
| 11.62 | 0.009 | 0.008 | 0.007 | 0.006 | 0.007 | 0.007 |
| 11.88 | 0.011 | 0.007 | 0.007 | 0.006 | 0.006 | 0.007 |
| 12.12 | 0.006 | 0.006 | 0.006 | 0.006 | 0.006 | 0.006 |
| 12.38 | 0.005 | 0.005 | 0.006 | 0.006 | 0.006 | 0.006 |
| 12.62 | 0.005 | 0.005 | 0.006 | 0.005 | 0.006 | 0.006 |
| 12.88 | 0.003 | 0.005 | 0.005 | 0.005 | 0.006 | 0.006 |
| 13.12 | 0.005 | 0.005 | 0.005 | 0.005 | 0.006 | 0.005 |
| 13.38 | 0.008 | 0.005 | 0.005 | 0.005 | 0.005 | 0.005 |
| 13.62 | 0.004 | 0.004 | 0.005 | 0.005 | 0.005 | 0.005 |
| 13.88 | 0.001 | 0.004 | 0.005 | 0.005 | 0.005 | 0.005 |
| 14.12 | 0.003 | 0.004 | 0.005 | 0.005 | 0.005 | 0.005 |
| 14.38 | 0.006 | 0.005 | 0.005 | 0.005 | 0.005 | 0.005 |
| 14.62 | 0.005 | 0.005 | 0.005 | 0.004 | 0.005 | 0.005 |
| 14.88 | 0.007 | 0.005 | 0.005 | 0.004 | 0.005 | 0.005 |
| 15.12 | 0.006 | 0.004 | 0.005 | 0.004 | 0.004 | 0.004 |
| 15.38 | 0.003 | 0.004 | 0.004 | 0.004 | 0.004 | 0.004 |
| 15.62 | 0.002 | 0.004 | 0.004 | 0.003 | 0.004 | 0.004 |
| 15.88 | 0.004 | 0.004 | 0.003 | 0.003 | 0.003 | 0.004 |
| 16.12 | 0.005 | 0.003 | 0.003 | 0.003 | 0.003 | 0.003 |
| 16.38 | 0.002 | 0.002 | 0.002 | 0.003 | 0.003 | 0.003 |
| 16.62 | 0.000 | 0.001 | 0.002 | 0.002 | 0.002 | 0.002 |
| 16.88 | 0.000 | 0.001 | 0.001 | 0.002 | 0.002 | 0.002 |
| 17.12 | 0.000 | 0.001 | 0.001 | 0.001 | 0.002 | 0.002 |
| 17.38 | 0.000 | 0.001 | 0.001 | 0.001 | 0.002 | 0.002 |
| 17.62 | 0.000 | 0.001 | 0.001 | 0.001 | 0.001 | 0.001 |
| 17.88 | 0.000 | 0.000 | 0.001 | 0.001 | 0.001 | 0.001 |
| 18.12 | 0.000 | 0.000 | 0.001 | 0.001 | 0.001 | 0.001 |
| 18.38 | 0.000 | 0.000 | 0.001 | 0.001 | 0.001 | 0.001 |
| 18.62 | 0.000 | 0.000 | 0.000 | 0.001 | 0.001 | 0.001 |
| 18.88 | 0.000 | 0.000 | 0.000 | 0.001 | 0.001 | 0.001 |

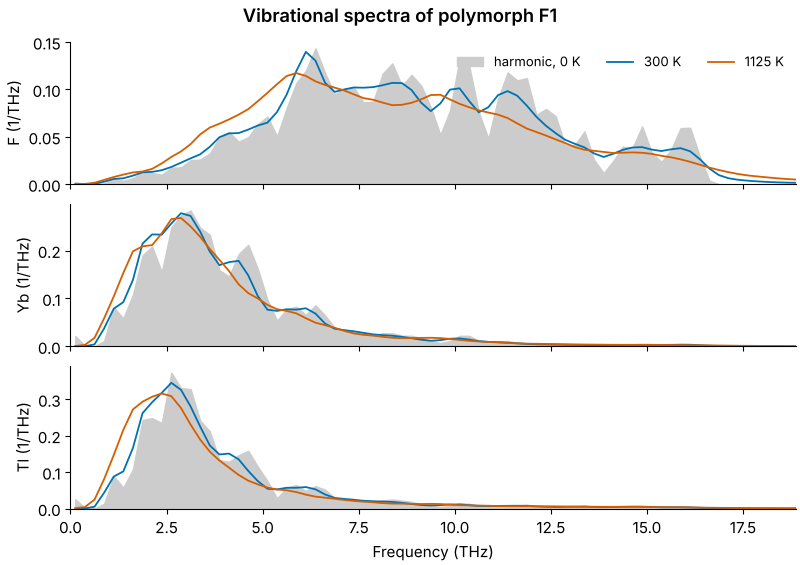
Each element's vibrational spectrum in polymorph F1, from its velocities at 300 and 1125 K, over the harmonic spectrum of the same box at 0 K (grey). Each curve has an area of 1.

Each element's mean frequency is the first moment of its spectrum before smoothing, from 0.2 THz to a quarter above the highest harmonic mode. Broad tails count in it, so it can rise while the peaks fall. The table has it in THz, with the error from the scatter between parts of the run, and its change from the harmonic one.

| Element | Harmonic | 300 K | 500 K | 700 K | 925 K | 1125 K |
| --- | --- | --- | --- | --- | --- | --- |
| F | 9.12 | 8.99 ± 0.05 (−1.4%) | 8.94 ± 0.02 (−1.9%) | 8.82 ± 0.01 (−3.3%) | 8.75 ± 0.03 (−4.0%) | 8.64 ± 0.03 (−5.2%) |
| Yb | 4.19 | 4.06 ± 0.03 (−3.0%) | 4.12 ± 0.06 (−1.5%) | 4.06 ± 0.02 (−3.0%) | 4.03 ± 0.03 (−3.8%) | 3.96 ± 0.01 (−5.5%) |
| Tl | 3.90 | 3.79 ± 0.03 (−2.9%) | 3.83 ± 0.05 (−1.9%) | 3.72 ± 0.02 (−4.5%) | 3.66 ± 0.03 (−6.2%) | 3.57 ± 0.06 (−8.6%) |

In the heating the potential warned, for 7% of the configurations, that its answers are less reliable.

In the runs beside the melt the potential warned, for 69% of the configurations, that its answers are less reliable.
